# Bound pairs of defects: BaCaPb4Br2O5, polymorph F1

The nominal charges in BaCaPb4Br2O5 are Ba +2, Ca +2, Pb +2, Br -1 and O -2.

Defects of opposite charge attract, and two antisites that undo each other can sit side by side. So the cheapest neutral exchanges or pairs of vacancies were put in one cell and relaxed, the first on its chosen site and the second on the nearest site of its kind. A vacancy near its own interstitial wasn't tried. Such a pair may heal, but where it doesn't it can be much cheaper than the two apart. Such a cell is neutral, but its dipole still meets its images. That is taken away as for two point charges, of the size that the two have when apart, in the static permittivity, and half of it joins the error bar, taken at their nominal charges if those are larger.

The supercell of 104 atoms, the settings of VASP's r²SCAN+rVV10, the formation energy and the crystal's chemical potentials are those of the native point defects. There the perfect cell's energy was −2682.3481 eV, and HSE06's band edges gave E_v = 2.330 eV and a gap of 3.43 eV.

## The Ca-on-Pb antisite with the Pb-on-Ca antisite

The two sites are 3.46 Å apart in the perfect crystal. VASP printed this energy after each step of the relaxation, in eV, and then these last iterations.

```
   1 F= -.26802390E+04 E0= -.26802390E+04  d E =-.367001E-13
   1 F= -.26808807E+04 E0= -.26808807E+04  d E =-.268088E+04
   2 F= -.26809950E+04 E0= -.26809950E+04  d E =-.268099E+04
   3 F= -.26810921E+04 E0= -.26810921E+04  d E =-.268109E+04
   4 F= -.26811385E+04 E0= -.26811385E+04  d E =-.268114E+04
   5 F= -.26811726E+04 E0= -.26811726E+04  d E =-.268117E+04
   6 F= -.26811889E+04 E0= -.26811889E+04  d E =-.268119E+04
   7 F= -.26812015E+04 E0= -.26812015E+04  d E =-.268120E+04
   8 F= -.26812105E+04 E0= -.26812105E+04  d E =-.268121E+04
   9 F= -.26812148E+04 E0= -.26812148E+04  d E =-.268121E+04
  10 F= -.26812171E+04 E0= -.26812171E+04  d E =-.268122E+04
   1 F= -.26812178E+04 E0= -.26812178E+04  d E =-.888953E-43

       N       E                     dE             d eps       ncg     rms          rms(c)
...
DAV:   7    -0.268121878626E+04   -0.16877E-03   -0.11382E-02  1456   0.253E-01    0.215E-01
DAV:   8    -0.268121792628E+04    0.85998E-03   -0.57719E-03  1152   0.268E-01    0.131E-01
DAV:   9    -0.268121833361E+04   -0.40733E-03   -0.88243E-03   984   0.171E-01    0.185E-01
DAV:  10    -0.268121805704E+04    0.27657E-03   -0.26199E-03  1000   0.968E-02    0.133E-01
DAV:  11    -0.268121781631E+04    0.24073E-03   -0.11523E-03   768   0.633E-02    0.549E-02
DAV:  12    -0.268121777749E+04    0.38827E-04   -0.44407E-04   624   0.480E-02
   1 F= -.26812178E+04 E0= -.26812178E+04  d E =-.888953E-43

  free  energy   TOTEN  =     -2681.21777749 eV
  energy  without entropy=    -2681.21777749  energy(sigma->0) =    -2681.21777749
```

With the other k-point the same atoms gave this.

```
   1 F= -.26811465E+04 E0= -.26811465E+04  d E =-.929426E-48
```

Among the native defects, the two relaxed states gave these values.

| State | E_defect − E_perfect (eV) | Far atoms' constant (V) | E_corr (eV) | E_f against the pure elements, at E_F = 0 (eV) |
|---|---|---|---|---|
| Ca-on-Pb antisite at 0 | 46.078 | 0.000 | 0.000 | −3.07 |
| Pb-on-Ca antisite at 0 | −44.903 | 0.000 | 0.000 | 4.25 |

The pair's cell lies −2681.2178 − (−2682.3481) = 1.130 eV from the perfect one, and its largest force ended at 0.031 eV/Å. The relaxation and the second sampling of k took 88 min of wall time on 16 CPU cores. Far apart the two are cheapest at charges 0 and 0, where they cost (46.078) + (0.000) + (−44.903) + (0.000) = 1.175 eV, counting each one's difference and its correction. Their binding energy is 1.175 − (1.130) = 0.04 ± 0.01 eV, where a positive value means that they attract. The error bar covers the k-points, the corrections and the three relaxations, and leaves out strain between images and the functional. An exchange adds and removes nothing, so the pair costs 1.13 eV under any conditions.

## The Ba-on-Ca antisite with the Ca-on-Ba antisite

The two sites are 3.88 Å apart in the perfect crystal. VASP printed this energy after each step of the relaxation, in eV, and then these last iterations.

```
   1 F= -.26790151E+04 E0= -.26790151E+04  d E =-.619203E-25
   1 F= -.26806679E+04 E0= -.26806679E+04  d E =-.268067E+04
   2 F= -.26808251E+04 E0= -.26808251E+04  d E =-.268083E+04
   3 F= -.26809598E+04 E0= -.26809598E+04  d E =-.268096E+04
   4 F= -.26809837E+04 E0= -.26809837E+04  d E =-.268098E+04
   5 F= -.26810125E+04 E0= -.26810125E+04  d E =-.268101E+04
   6 F= -.26810172E+04 E0= -.26810172E+04  d E =-.268102E+04
   7 F= -.26810241E+04 E0= -.26810241E+04  d E =-.268102E+04
   8 F= -.26810327E+04 E0= -.26810327E+04  d E =-.268103E+04
   9 F= -.26810402E+04 E0= -.26810402E+04  d E =-.268104E+04
  10 F= -.26810497E+04 E0= -.26810497E+04  d E =-.268105E+04
  11 F= -.26810568E+04 E0= -.26810568E+04  d E =-.268106E+04
  12 F= -.26810610E+04 E0= -.26810610E+04  d E =-.268106E+04
  13 F= -.26810629E+04 E0= -.26810629E+04  d E =-.268106E+04
  14 F= -.26810652E+04 E0= -.26810652E+04  d E =-.268107E+04
  15 F= -.26810662E+04 E0= -.26810662E+04  d E =-.268107E+04
  16 F= -.26810670E+04 E0= -.26810670E+04  d E =-.268107E+04
  17 F= -.26810677E+04 E0= -.26810677E+04  d E =-.268107E+04
  18 F= -.26810688E+04 E0= -.26810688E+04  d E =-.268107E+04
   1 F= -.26810690E+04 E0= -.26810690E+04  d E =-.534426E-43

       N       E                     dE             d eps       ncg     rms          rms(c)
...
DAV:   7    -0.268107043760E+04    0.74524E-04   -0.43841E-03  1208   0.154E-01    0.262E-01
DAV:   8    -0.268106920518E+04    0.12324E-02   -0.19409E-02   992   0.313E-01    0.150E-01
DAV:   9    -0.268106987201E+04   -0.66683E-03   -0.75527E-03  1040   0.144E-01    0.230E-01
DAV:  10    -0.268106927569E+04    0.59633E-03   -0.13861E-03   880   0.713E-02    0.149E-01
DAV:  11    -0.268106905045E+04    0.22524E-03   -0.10659E-03   760   0.549E-02    0.758E-02
DAV:  12    -0.268106897043E+04    0.80017E-04   -0.38062E-04   584   0.466E-02
   1 F= -.26810690E+04 E0= -.26810690E+04  d E =-.534426E-43

  free  energy   TOTEN  =     -2681.06897043 eV
  energy  without entropy=    -2681.06897043  energy(sigma->0) =    -2681.06897043
```

With the other k-point the same atoms gave this.

```
   1 F= -.26809822E+04 E0= -.26809822E+04  d E =-.981214E-12
```

Among the native defects, the two relaxed states gave these values.

| State | E_defect − E_perfect (eV) | Far atoms' constant (V) | E_corr (eV) | E_f against the pure elements, at E_F = 0 (eV) |
|---|---|---|---|---|
| Ba-on-Ca antisite at 0 | −18.745 | 0.000 | 0.000 | 0.70 |
| Ca-on-Ba antisite at 0 | 20.028 | 0.000 | 0.000 | 0.58 |

The pair's cell lies −2681.0690 − (−2682.3481) = 1.279 eV from the perfect one, and its largest force ended at 0.032 eV/Å. The relaxation and the second sampling of k took 75 min of wall time on 16 CPU cores. Far apart the two are cheapest at charges 0 and 0, where they cost (−18.745) + (0.000) + (20.028) + (0.000) = 1.283 eV, counting each one's difference and its correction. Their binding energy is 1.283 − (1.279) = 0.00 ± 0.01 eV, where a positive value means that they attract. The error bar covers the k-points, the corrections and the three relaxations, and leaves out strain between images and the functional. An exchange adds and removes nothing, so the pair costs 1.28 eV under any conditions.

## The Ba-on-Pb antisite with the Pb-on-Ba antisite

The two sites are 4.30 Å apart in the perfect crystal. VASP printed this energy after each step of the relaxation, in eV, and then these last iterations.

```
   1 F= -.26794938E+04 E0= -.26794938E+04  d E =-.522288E-32
   1 F= -.26804638E+04 E0= -.26804638E+04  d E =-.268046E+04
   2 F= -.26807349E+04 E0= -.26807349E+04  d E =-.268073E+04
   3 F= -.26808460E+04 E0= -.26808460E+04  d E =-.268085E+04
   4 F= -.26808884E+04 E0= -.26808884E+04  d E =-.268089E+04
   5 F= -.26809230E+04 E0= -.26809230E+04  d E =-.268092E+04
   6 F= -.26809344E+04 E0= -.26809344E+04  d E =-.268093E+04
   7 F= -.26809410E+04 E0= -.26809410E+04  d E =-.268094E+04
   8 F= -.26809434E+04 E0= -.26809434E+04  d E =-.268094E+04
   9 F= -.26809445E+04 E0= -.26809445E+04  d E =-.268094E+04
  10 F= -.26809459E+04 E0= -.26809459E+04  d E =-.268095E+04
   1 F= -.26809468E+04 E0= -.26809468E+04  d E =-.946948E-19

       N       E                     dE             d eps       ncg     rms          rms(c)
...
DAV:   7    -0.268094762749E+04    0.80720E-03   -0.10407E-02  1232   0.249E-01    0.158E-01
DAV:   8    -0.268094690797E+04    0.71952E-03   -0.33660E-03  1136   0.342E-01    0.796E-02
DAV:   9    -0.268094713165E+04   -0.22368E-03   -0.73450E-03  1024   0.235E-01    0.137E-01
DAV:  10    -0.268094716769E+04   -0.36035E-04   -0.22248E-03   928   0.881E-02    0.152E-01
DAV:  11    -0.268094691409E+04    0.25360E-03   -0.12320E-03   760   0.598E-02    0.796E-02
DAV:  12    -0.268094683207E+04    0.82015E-04   -0.36307E-04   568   0.477E-02
   1 F= -.26809468E+04 E0= -.26809468E+04  d E =-.946948E-19

  free  energy   TOTEN  =     -2680.94683207 eV
  energy  without entropy=    -2680.94683207  energy(sigma->0) =    -2680.94683207
```

With the other k-point the same atoms gave this.

```
   1 F= -.26808616E+04 E0= -.26808616E+04  d E =-.173405E-20
```

Among the native defects, the two relaxed states gave these values.

| State | E_defect − E_perfect (eV) | Far atoms' constant (V) | E_corr (eV) | E_f against the pure elements, at E_F = 0 (eV) |
|---|---|---|---|---|
| Ba-on-Pb antisite at 0 | 26.998 | 0.000 | 0.000 | −2.71 |
| Pb-on-Ba antisite at 0 | −25.457 | 0.000 | 0.000 | 4.25 |

The pair's cell lies −2680.9468 − (−2682.3481) = 1.401 eV from the perfect one, and its largest force ended at 0.024 eV/Å. The relaxation and the second sampling of k took 21 min of wall time on 16 CPU cores. Far apart the two are cheapest at charges 0 and 0, where they cost (26.998) + (0.000) + (−25.457) + (0.000) = 1.541 eV, counting each one's difference and its correction. Their binding energy is 1.541 − (1.401) = 0.14 ± 0.01 eV, where a positive value means that they attract. The error bar covers the k-points, the corrections and the three relaxations, and leaves out strain between images and the functional. An exchange adds and removes nothing, so the pair costs 1.40 eV under any conditions.

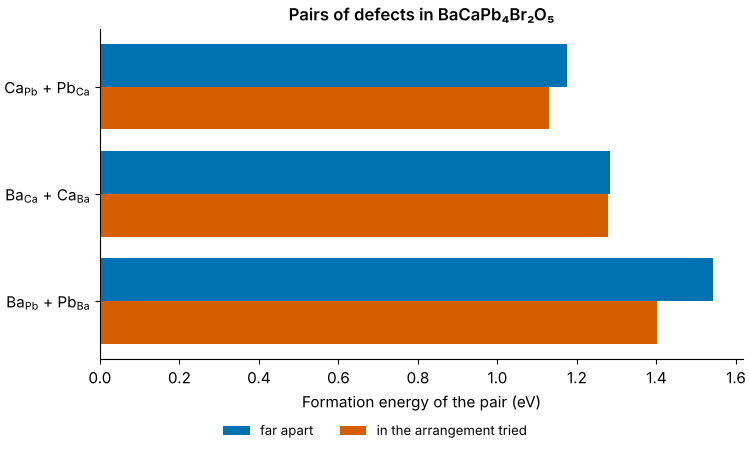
Each neutral pair's formation energy with its two defects far apart, and with the second on the nearest site of its kind to the first one's chosen site, which needn't be the closest pair in the crystal. The difference is their binding energy. A subscript is the site.

One arrangement of each pair was tried: the first defect on its chosen site, and the second on the nearest to that, which needn't be its own best. Another may bind more strongly.
